# The statistical mechanics of TbPrHf2F14

The nominal charges in TbPrHf2F14 are Tb +3, Pr +3, Hf +4 and F -1. This works out the orderings within each of its polymorphs, which polymorph is lowest at each temperature, and whether it would split into other compounds. These energies come from a learned interatomic potential, not from DFT, and are for static structures at zero pressure. Heights are in meV per atom above the lowest state that the search found. A structure is given by its space group, its conventional cell in Å and degrees, and one atom of each site, with its Wyckoff position and fractional coordinates. Wave vectors and meshes refer to the primitive cell that was calculated, which isn't always the one printed. An atom's neighbours are those within 1.2 times the distance of its nearest, with each distance scaled by the two atoms' covalent radii, and any within the sum of those radii.

## Exchanges

The energy in eV to exchange two atoms and relax, from the cheapest to the dearest exchange tried:
In S1, in a cell of 36 atoms: Pr with Tb, 0.01 to 0.06; Pr with Hf, 0.95 to 1.35; Tb with Hf, 0.95 to 1.22.
In S16, in a cell of 36 atoms: Pr with Tb, 0.01 to 0.09; Pr with Hf, 0.85 to 1.32; Tb with Hf, 0.70 to 0.73.
In S19, in a cell of 54 atoms: Pr with Tb, -0.21 to 0.06; Pr with Hf, 0.67 to 1.78; Tb with Hf, 0.69 to 1.60.

## Framework F1

Framework F1 was taken from state S1. In its cell of 36 atoms, Pr and Tb share sites, which gives 6 arrangements. With the shared sites taken as alike it has space group P21/c, and 4 symmetry operations map the cell on itself. Symmetry leaves 3 distinct ones, and all were relaxed.

At 300 K, kT = 0.02585 eV. For F1, the 3 largest terms g exp(−ΔE/kT), with ΔE in eV for the cell of 36 atoms above its lowest ordering, and g the number of arrangements that an ordering stands for:
2 × exp(−0.0000/0.02585) = 2
2 × exp(−0.0149/0.02585) = 1.124
2 × exp(−0.0555/0.02585) = 0.2339
Z = 3.358, so F = −kT ln Z = -0.0313 eV for the cell, or -0.87 meV/atom. The mean ΔE is 0.0089 eV, so S = ln Z + ⟨ΔE⟩/kT = 1.211 + 0.342 = 1.554 k for the cell, against ln 6 = 1.792 k for a random arrangement.

At 900 K, kT = 0.07756 eV. For F1, the 3 largest terms g exp(−ΔE/kT), with ΔE in eV for the cell of 36 atoms above its lowest ordering, and g the number of arrangements that an ordering stands for:
2 × exp(−0.0000/0.07756) = 2
2 × exp(−0.0149/0.07756) = 1.65
2 × exp(−0.0555/0.07756) = 0.9781
Z = 4.628, so F = −kT ln Z = -0.1188 eV for the cell, or -3.30 meV/atom. The mean ΔE is 0.0170 eV, so S = ln Z + ⟨ΔE⟩/kT = 1.532 + 0.220 = 1.752 k for the cell, against ln 6 = 1.792 k for a random arrangement.

The lowest ordering of F1:
P21; a 9.116, b 5.665, c 11.353, α 90.0, β 107.1, γ 90.0
Tb 2a 0.331 0.534 0.516
Pr 2a 0.172 0.019 0.985
Hf 2a 0.022 0.034 0.299
Hf 2a 0.482 0.523 0.212
F 2a 0.622 0.734 0.336
F 2a 0.547 0.359 0.517
F 2a 0.333 0.516 0.310
F 2a 0.422 0.729 0.700
F 2a 0.060 0.673 0.019
F 2a 0.368 0.005 0.886
F 2a 0.167 0.040 0.197
F 2a 0.384 0.805 0.115
F 2a 0.130 0.760 0.398
F 2a 0.338 0.327 0.081
F 2a 0.167 0.240 0.425
F 2a 0.074 0.825 0.791
F 2a 0.885 0.824 0.173
F 2a 0.867 0.044 0.392
Tb has 8 F at 2.21–2.35 Å; Pr has 8 F at 2.27–2.43 Å; Hf has 6 F at 1.99–2.01 Å.
Volume 15.57 Å³/atom. Energy 0.0 meV/atom.

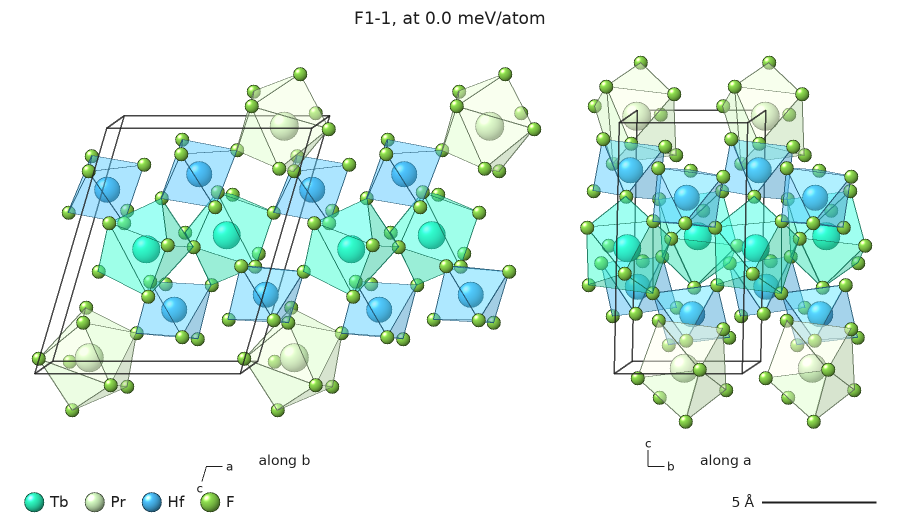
F1-1, at 0.0 meV/atom, seen along b (left) and along a (right), with its conventional cell outlined. Polyhedra are drawn round Tb, Pr and Hf.

The special quasirandom structure of F1, relaxed:
P-1; a 5.676, b 9.126, c 11.338, α 72.9, β 89.9, γ 89.9
Tb 2i 0.741 0.922 0.766
Pr 2i 0.243 0.579 0.735
Hf 2i 0.254 0.736 0.042
Hf 2i 0.244 0.224 0.546
F 2i 0.959 0.130 0.084
F 2i 0.586 0.194 0.267
F 2i 0.736 0.415 0.054
F 2i 0.950 0.320 0.458
F 2i 0.904 0.702 0.768
F 2i 0.451 0.366 0.422
F 2i 0.454 0.169 0.048
F 2i 0.227 0.377 0.640
F 2i 0.024 0.368 0.862
F 2i 0.547 0.408 0.829
F 2i 0.735 0.114 0.861
F 2i 0.759 0.919 0.558
F 2i 0.959 0.922 0.327
F 2i 0.479 0.877 0.354
Tb has 8 F at 2.20–2.37 Å; Pr has 8 F at 2.28–2.42 Å; Hf has 6 F at 1.99–2.01 Å.
Volume 15.59 Å³/atom. Energy +0.4 meV/atom.

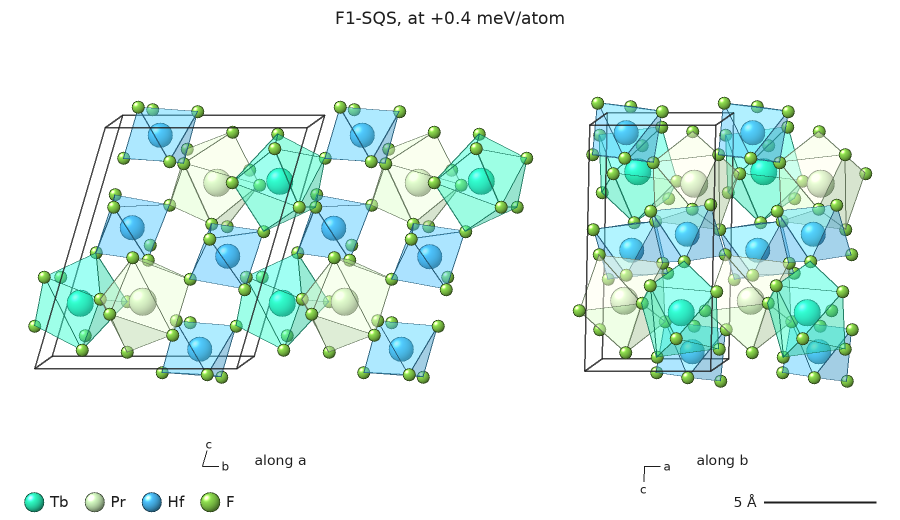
F1-SQS, at +0.4 meV/atom, seen along a (left) and along b (right), with its conventional cell outlined. Polyhedra are drawn round Tb, Pr and Hf.

## Framework F2

Framework F2 was taken from state S16. In its cell of 36 atoms, Pr and Tb share sites, which gives 6 arrangements. With the shared sites taken as alike it has space group C2/c, and 4 symmetry operations map the cell on itself. Symmetry leaves 3 distinct ones, and all were relaxed.

At 300 K, kT = 0.02585 eV. For F2, the 3 largest terms g exp(−ΔE/kT), with ΔE in eV for the cell of 36 atoms above its lowest ordering, and g the number of arrangements that an ordering stands for:
2 × exp(−0.0000/0.02585) = 2
2 × exp(−0.0107/0.02585) = 1.321
2 × exp(−0.0947/0.02585) = 0.05134
Z = 3.372, so F = −kT ln Z = -0.0314 eV for the cell, or -0.87 meV/atom. The mean ΔE is 0.0056 eV, so S = ln Z + ⟨ΔE⟩/kT = 1.216 + 0.218 = 1.434 k for the cell, against ln 6 = 1.792 k for a random arrangement.

At 900 K, kT = 0.07756 eV. For F2, the 3 largest terms g exp(−ΔE/kT), with ΔE in eV for the cell of 36 atoms above its lowest ordering, and g the number of arrangements that an ordering stands for:
2 × exp(−0.0000/0.07756) = 2
2 × exp(−0.0107/0.07756) = 1.742
2 × exp(−0.0947/0.07756) = 0.59
Z = 4.332, so F = −kT ln Z = -0.1137 eV for the cell, or -3.16 meV/atom. The mean ΔE is 0.0172 eV, so S = ln Z + ⟨ΔE⟩/kT = 1.466 + 0.222 = 1.688 k for the cell, against ln 6 = 1.792 k for a random arrangement.

The lowest ordering of F2:
P-1; a 5.377, b 9.867, c 10.316, α 76.6, β 75.2, γ 74.5
Tb 2i 0.633 0.782 0.513
Pr 2i 0.432 0.719 0.987
Hf 2i 0.855 0.498 0.241
Hf 2i 0.086 0.001 0.270
F 2i 0.382 0.870 0.359
F 2i 0.639 0.690 0.165
F 2i 0.876 0.626 0.887
F 2i 0.111 0.123 0.400
F 2i 0.633 0.464 0.110
F 2i 0.388 0.098 0.160
F 2i 0.668 0.342 0.355
F 2i 0.205 0.909 0.102
F 2i 0.709 0.593 0.407
F 2i 0.867 0.605 0.644
F 2i 0.123 0.844 0.853
F 2i 0.124 0.621 0.157
F 2i 0.964 0.814 0.339
F 2i 0.693 0.043 0.390
Tb has 8 F at 2.22–2.66 Å; Pr has 8 F at 2.30–2.63 Å; Hf has 7 F at 2.02–2.15 Å.
Volume 13.95 Å³/atom. Energy +5.9 meV/atom.

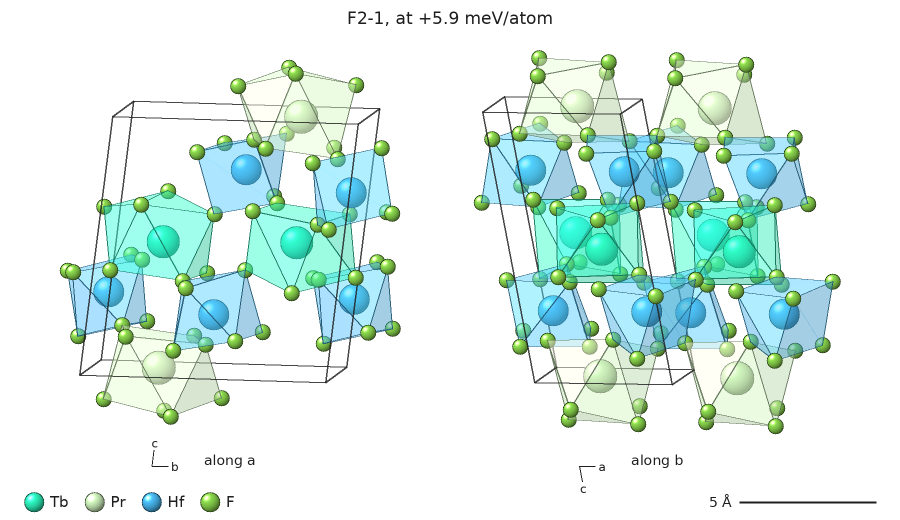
F2-1, at +5.9 meV/atom, seen along a (left) and along b (right), with its conventional cell outlined. Polyhedra are drawn round Tb, Pr and Hf.

The special quasirandom structure of F2, relaxed:
Cc; a 19.042, b 5.380, c 12.515, α 90.0, β 128.4, γ 90.0
Tb 4a 0.603 0.967 0.989
Pr 4a 0.897 0.534 0.016
Hf 4a 0.116 0.029 0.236
Hf 4a 0.882 0.026 0.266
F 4a 0.360 0.251 0.352
F 4a 0.174 0.195 0.161
F 4a 0.507 0.630 0.895
F 4a 0.989 0.892 0.106
F 4a 0.037 0.339 0.112
F 4a 0.874 0.733 0.154
F 4a 0.097 0.232 0.354
F 4a 0.250 0.536 0.097
F 4a 0.245 0.042 0.404
F 4a 0.133 0.745 0.147
F 4a 0.321 0.704 0.332
F 4a 0.966 0.333 0.392
F 4a 0.399 0.280 0.646
F 4a 0.619 0.761 0.847
Tb has 8 F at 2.23–2.61 Å; Pr has 8 F at 2.29–2.68 Å; Hf has 7 F at 2.01–2.16 Å.
Volume 13.95 Å³/atom. Energy +8.4 meV/atom.

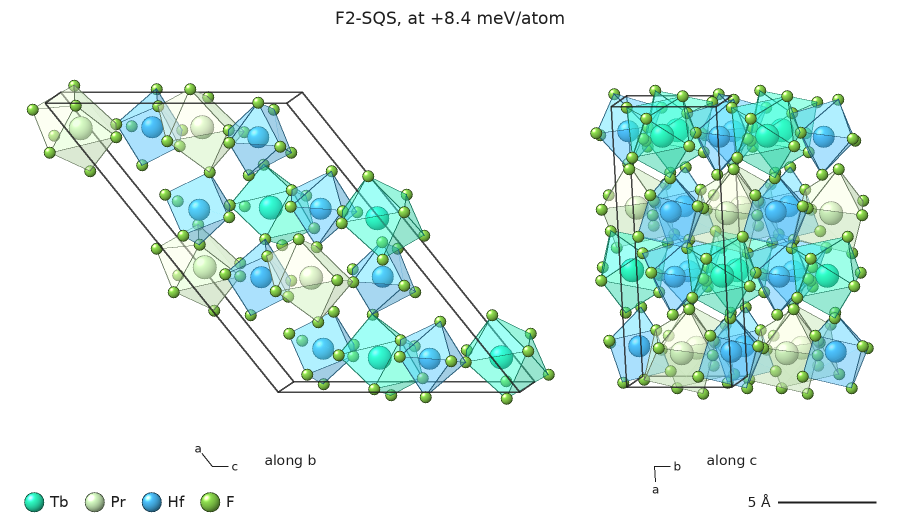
F2-SQS, at +8.4 meV/atom, seen along b (left) and along c (right), with its conventional cell outlined. Polyhedra are drawn round Tb, Pr and Hf.

## Framework F3

Framework F3 was taken from state S19. In its cell of 36 atoms, Pr and Tb share sites, which gives 6 arrangements. With the shared sites taken as alike it has space group P21, and 4 symmetry operations map the cell on itself. Symmetry leaves 2 distinct ones, and all were relaxed.

At 300 K, kT = 0.02585 eV. For F3, the 2 largest terms g exp(−ΔE/kT), with ΔE in eV for the cell of 36 atoms above its lowest ordering, and g the number of arrangements that an ordering stands for:
4 × exp(−0.0161/0.02585) = 2.146
2 × exp(−0.0000/0.02585) = 2
Z = 4.146, so F = −kT ln Z = -0.0368 eV for the cell, or -1.02 meV/atom. The mean ΔE is 0.0083 eV, so S = ln Z + ⟨ΔE⟩/kT = 1.422 + 0.322 = 1.744 k for the cell, against ln 6 = 1.792 k for a random arrangement.

At 900 K, kT = 0.07756 eV. For F3, the 2 largest terms g exp(−ΔE/kT), with ΔE in eV for the cell of 36 atoms above its lowest ordering, and g the number of arrangements that an ordering stands for:
4 × exp(−0.0161/0.07756) = 3.25
2 × exp(−0.0000/0.07756) = 2
Z = 5.25, so F = −kT ln Z = -0.1286 eV for the cell, or -3.57 meV/atom. The mean ΔE is 0.0100 eV, so S = ln Z + ⟨ΔE⟩/kT = 1.658 + 0.128 = 1.787 k for the cell, against ln 6 = 1.792 k for a random arrangement.

The lowest ordering of F3:
P1; a 8.401, b 8.409, c 9.193, α 69.9, β 69.9, γ 86.4
Tb 0.115 0.914 0.811
Tb 0.615 0.414 0.811
Pr 0.336 0.632 0.187
Pr 0.837 0.132 0.187
Hf 0.149 0.439 0.726
Hf 0.313 0.101 0.278
Hf 0.649 0.939 0.726
Hf 0.813 0.600 0.278
F 0.429 0.536 0.972
F 0.203 0.818 0.022
F 0.289 0.870 0.270
F 0.386 0.429 0.730
F 0.580 0.632 0.265
F 0.147 0.669 0.747
F 0.837 0.827 0.294
F 0.914 0.442 0.716
F 0.239 0.543 0.482
F 0.214 0.004 0.524
F 0.054 0.338 0.971
F 0.412 0.197 0.032
F 0.544 0.041 0.289
F 0.178 0.205 0.711
F 0.929 0.036 0.972
F 0.703 0.318 0.022
F 0.789 0.369 0.271
F 0.886 0.929 0.730
F 0.080 0.133 0.266
F 0.647 0.169 0.747
F 0.338 0.328 0.294
F 0.415 0.943 0.717
F 0.740 0.042 0.482
F 0.714 0.504 0.524
F 0.554 0.838 0.971
F 0.912 0.697 0.032
F 0.044 0.541 0.289
F 0.679 0.706 0.711
Tb has 8 F at 2.19–2.41 Å; Pr has 8 F at 2.27–2.41 Å; Hf has 6 F at 1.98–2.01 Å.
Volume 15.88 Å³/atom. Energy +7.4 meV/atom.

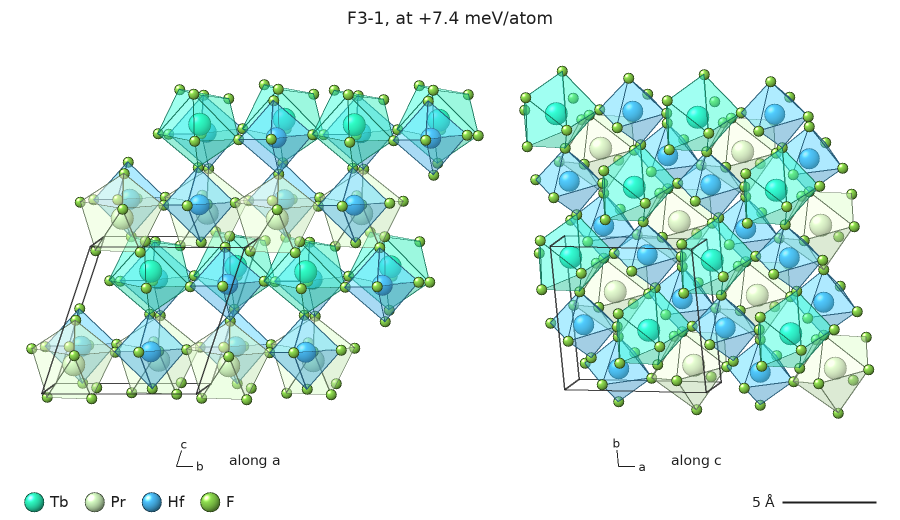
F3-1, at +7.4 meV/atom, seen along a (left) and along c (right), with its conventional cell outlined. Polyhedra are drawn round Tb, Pr and Hf.

The special quasirandom structure of F3, relaxed:
P1; a 8.426, b 8.432, c 9.184, α 69.9, β 69.9, γ 86.4
Tb 0.369 0.663 0.811
Tb 0.583 0.390 0.185
Pr 0.090 0.882 0.185
Pr 0.865 0.168 0.812
Hf 0.563 0.853 0.279
Hf 0.900 0.689 0.726
Hf 0.062 0.351 0.270
Hf 0.401 0.190 0.717
F 0.459 0.573 0.022
F 0.185 0.788 0.969
F 0.135 0.686 0.734
F 0.562 0.620 0.266
F 0.392 0.421 0.740
F 0.332 0.863 0.263
F 0.170 0.187 0.706
F 0.567 0.087 0.286
F 0.461 0.755 0.524
F 0.994 0.792 0.482
F 0.662 0.948 0.033
F 0.800 0.586 0.972
F 0.942 0.461 0.706
F 0.793 0.810 0.295
F 0.958 0.076 0.028
F 0.672 0.299 0.975
F 0.636 0.189 0.721
F 0.068 0.116 0.269
F 0.890 0.919 0.744
F 0.831 0.360 0.249
F 0.668 0.686 0.713
F 0.062 0.580 0.289
F 0.961 0.258 0.515
F 0.494 0.295 0.472
F 0.168 0.450 0.024
F 0.308 0.088 0.963
F 0.436 0.956 0.707
F 0.296 0.319 0.284
Tb has 8 F at 2.19–2.39 Å; Pr has 8 F at 2.25–2.44 Å; Hf has 6 F at 1.98–2.02 Å.
Volume 15.95 Å³/atom. Energy +7.9 meV/atom.

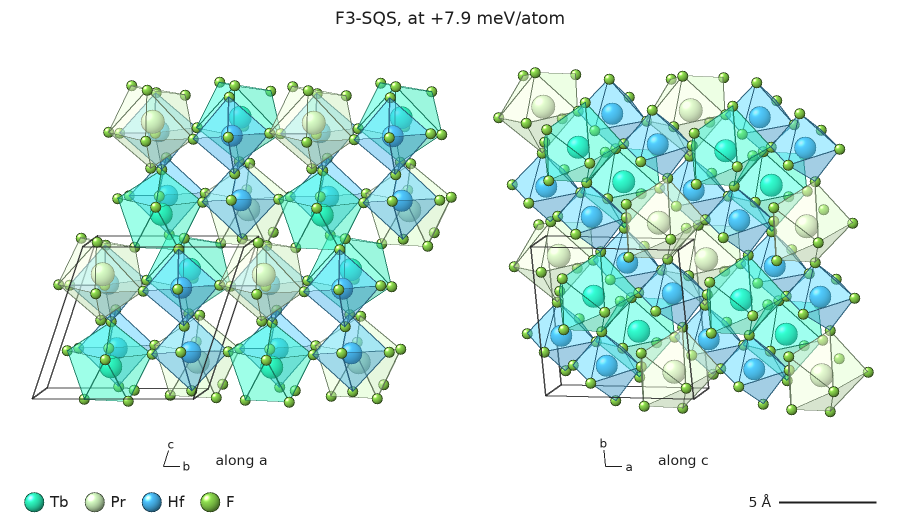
F3-SQS, at +7.9 meV/atom, seen along a (left) and along c (right), with its conventional cell outlined. Polyhedra are drawn round Tb, Pr and Hf.

## Competing phases

69 phases of these elements were relaxed in the same potential. They are known or predicted structures, some with an element swapped. The lowest mixture of them with the composition TbPrHf2F14, by shares of the atoms, with formation energies in eV per atom:
0.5556 of HfF4 (P42/m), -4.0151
The mixture's formation energy is -4.1698 and that of the lowest state of TbPrHf2F14 is -4.1481 eV per atom, so the crystal lies 21.7 meV/atom above the mixture at 0 K, without zero-point energy. A competing phase that the list lacks would raise that height.

Other phases, with the space group that each started in, its formation energy in eV per atom and its height in meV per atom above that mixture's plane, which isn't unique, as the mixture has fewer phases than elements:
Hf (P63/mmc) 0.000, 0
HfF4 (P21/c) -4.015, +1
HfF4 (C2/c) -4.013, +2
TbHf2F11 (Ibam) -4.104, +9
PrHf2F11 (Ibam) -4.100, +15
TbHfF7 (P21) -4.149, +19
PrHf3F15 (R3m) -4.067, +22
PrHfF7 (P21) -4.137, +34
Hf (P6/mmm) 0.041, +41
Hf (Fm-3m) 0.068, +68
Hf (Im-3m) 0.191, +191
Tb (P63/mmc) 0.000, +2381
Tb (R-3m) 0.007, +2388
Tb (P63/mmc) 0.014, +2395
Tb2Pr (R-3m) 0.009, +2400
Tb3Pr (P-6m2) 0.014, +2402
TbPr (P63/mmc) 0.010, +2406
Tb3Pr (P63/mmc) 0.018, +2406
TbPr (R3m) 0.011, +2407
Tb5Pr2 (C2/c) 0.018, +2408
TbPr2 (P-6m2) 0.008, +2408
Tb4Pr (R-3m) 0.022, +2409
Tb8Pr (I4/mmm) 0.025, +2409
Pr (P63/mmc) 0.000, +2410
Tb7Pr (Fm-3m) 0.025, +2410
Tb7Pr5 (C2/m) 0.018, +2411
Tb2Pr (R3m) 0.022, +2412
Tb7Pr2 (P-31m) 0.025, +2412
Tb13Pr3 (Amm2) 0.026, +2413
Tb5Pr (C2/m) 0.027, +2413
TbPr7 (Fm-3m) 0.009, +2416
TbPr4 (R-3m) 0.012, +2416
Tb5Pr7 (C2/m) 0.018, +2416
TbPr8 (I4/mmm) 0.010, +2417
Pr (R-3m) 0.007, +2417
Tb3Pr13 (Amm2) 0.014, +2418
TbPr5 (Pmmn) 0.013, +2418
Tb3Pr (Pm-3m) 0.030, +2418
Tb2Pr7 (P-31m) 0.015, +2418
Tb3Pr (I4/mmm) 0.030, +2419
Tb5Pr3 (P4/mmm) 0.027, +2419
Tb4Pr3 (C2/m) 0.025, +2419
Tb7Pr3 (C2/m) 0.030, +2419
TbPr3 (Pm-3m) 0.017, +2420
Tb5Pr4 (I4/mmm) 0.027, +2421
Tb3Pr8 (C2/m) 0.019, +2421
Tb3Pr7 (C2/m) 0.020, +2421
Tb2Pr5 (C2/m) 0.019, +2421
Tb3Pr2 (C2/m) 0.029, +2421
Tb4Pr5 (I4/mmm) 0.025, +2422
Tb3Pr5 (Pmmm) 0.023, +2422
TbPr (P-6m2) 0.027, +2422
Tb3Pr4 (Immm) 0.025, +2422
TbPr3 (P63/mmc) 0.027, +2430
Pr (P63/mmc) 0.023, +2434
Pr (Cmcm) 0.023, +2434
F2 (C2/c) 0.000, +5019
F2 (Cmce) 0.001, +5020
F2 (C2/m) 0.002, +5021

## The polymorphs against temperature

A polymorph is one ordered structure, or one framework with all its orderings, and states of nearly the same structure count as one. Its free energy is its static energy, with the free energy of its own orderings if it has any, plus harmonic vibrations, which for a framework are interpolated between those of up to three orderings. The symmetry copies of a framework's lowest ordering don't count as entropy in it. Polymorphs don't mix: at each temperature the crystal takes the one of lowest free energy. The harmonic estimate flatters floppy frameworks, above all when hot, and knows nothing of melting. Orderings are worked out for only a few frameworks at most, so any other polymorph has no entropy of mixing, and its free energy is an upper bound.

The polymorphs in order of free energy at 300 K, with the space group (at a tolerance of its own, so it can differ from the other tables') and the volume in Å³/atom of the lowest state, and the energy in meV per atom above the products: static, and then the free energy at 100, 300, 600 and 900 K:
F1, P21, 15.57: +21.7; +15.0, +5.9, -1.3, +0.1 (orderings of one framework)
S19, P1, 15.94: +27.9; +20.7, +11.2, +3.4, +4.0 (orderings of one framework, which takes in F3)
S54, C2, 15.83: +30.9; +24.2, +15.4, +8.8, +11.0
S55, P1, 15.54: +31.0; +24.3, +15.5, +8.9, +11.2
S52, P1, 15.54: +30.6; +24.2, +15.9, +10.1, +13.1
S62, P1, 15.54: +31.7; +25.1, +16.6, +10.4, +13.0
S64, P1, 15.49: +31.9; +25.2, +16.6, +10.4, +12.9
S65, P1, 15.76: +31.9; +25.4, +16.8, +10.6, +13.1
S60, P-1, 15.23: +31.4; +25.6, +17.6, +12.6, +16.4
S82, P1, 15.62: +33.2; +26.5, +17.7, +11.1, +13.2
S90, P1, 15.61: +33.5; +26.8, +17.9, +11.2, +13.2
S87, P1, 15.64: +33.5; +26.8, +18.2, +11.9, +14.4
S109, P1, 15.54: +34.4; +27.6, +18.7, +11.9, +14.0
S104, P1, 15.57: +34.2; +27.5, +18.7, +12.1, +14.3
F2, P-1, 13.95: +27.6; +23.8, +18.8, +18.5, +26.9 (orderings of one framework)
S110, P1, 15.51: +34.4; +27.8, +19.2, +13.0, +15.5
S160, P-1, 15.62: +35.9; +29.1, +19.9, +12.9, +14.6 (its lowest state is S155)
S51, P1, 13.91: +30.4; +26.3, +21.2, +20.9, +29.4
S42, C2, 13.26: +29.1; +25.7, +21.4, +22.4, +32.2
S48, P1, 13.14: +30.1; +27.0, +22.9, +23.8, +33.5
S71, P-1, 13.98: +32.6; +28.7, +23.8, +23.9, +32.7
S113, P2/c, 14.16: +34.5; +30.1, +24.5, +23.2, +30.7
S94, P-1, 13.17: +33.8; +31.3, +27.8, +30.2, +41.5
S61, P-1, 12.27: +31.6; +31.4, +30.7, +38.0, +54.3

Would TbPrHf2F14 split into other compounds? At each temperature in K, its lowest polymorph, that polymorph's free energy in meV per atom above the products', so that it splits where this is positive, and the reaction:
600: F1, -1.3; TbPrHf2F14 → TbHfF7 + PrHfF7
750: F1, -0.6; TbPrHf2F14 → TbHfF7 + PrHfF7
900: F1, +0.1; TbPrHf2F14 → TbHfF7 + PrHfF7

The products are the lowest mixture of the competing phases at each temperature, as ordered harmonic solids or ideal gases at 1 bar. There are no liquids, so a temperature at which a gas appears is rough. They form no solid solutions, which flatters a hot crystal. Nothing here says how fast it would split. Among the products at 0 K, HfF4 came from a known structure with an element swapped.

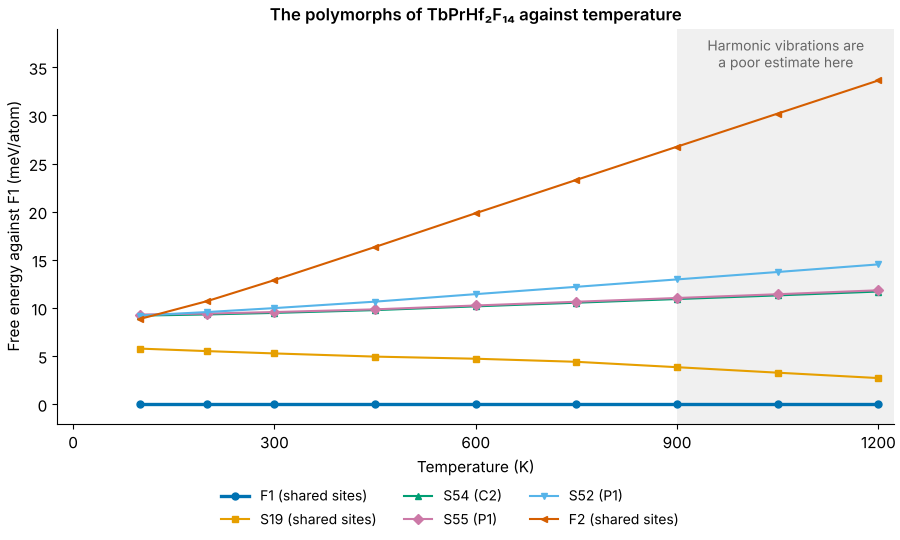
The free energies of the 6 polymorphs that come nearest to the lowest at some temperature up to 900 K, each with harmonic vibrations and any orderings of its own. The lowest is F1 from 100 to 900 K. The next is S19 at 300 K, 5.3 meV/atom higher, and S19 at 900 K, 3.8 meV/atom higher.

